# Adsorption of small molecules: Zr2Ti2Mn3Fe2Sn3F44, polymorph F1

The nominal charges in Zr2Ti2Mn3Fe2Sn3F44 are Zr +4, Ti +4, Mn +4, Fe +2, Sn +4 and F -1.

## Set-up

The slabs are cut from F1-6, the ordering of polymorph F1 that stands for the most weight at 300 K, 79%. Its indices are those of the surface energies.

The adsorption energy is E = E_both − E_slab − E_molecule, which is negative where the molecule binds. It bears on how the crystal takes to air, and on its use as a sensor or a catalyst.

The face is (001), on its best cut. It is the upper side of the (001) slab, whose other side differs and isn't searched. It is in a slab of 56 atoms whose surface cell is 7.64 by 8.60 Å at 64.8°, with one molecule in it. The sites are searched in PET-MAD, an open machine-learned potential trained on r²SCAN, with the D3 dispersion correction added. In each try the molecule is turned at random, lowered at a random place until it touches, and relaxed together with 9 of the slab's atoms. Those over 4 Å under the top are held. So are the magnetic atoms and their nearest neighbours, out to 1.15 times each one's shortest distance, where PET-OMat had relaxed them, since PET-MAD has no spin. Any binding to them is therefore unsure, in either direction. Water is also started split, as OH and H. A molecule counts as split if its own bonds have changed. After each try the molecule is taken away and the face relaxed again. If that lies over 0.05 eV under the clean face, the molecule has also set off a change of the face, and E_slab is the changed face's energy. A try doesn't count if it gains over 6 eV, if it only swaps an H with the slab, or if the molecule or a piece of it ends over 4.5 Å from the slab.

## The search

PET-MAD returned −344.3259 eV for the clean slab, and the following for the molecules alone.

| Molecule | Energy (eV) | Bonds (Å) |
| --- | --- | --- |
| H₂O | −15.3019 | O–H 0.96, O–H 0.96 |
| CO₂ | −24.7570 | C–O 1.16, C–O 1.16 |
| CO | −16.0395 | O–C 1.13 |
| NH₃ | −20.7768 | N–H 1.01, N–H 1.01, N–H 1.01 |

### H₂O

The contacts are the shortest distance from each of the molecule's elements to the slab, and name the molecule's atom first. The height is its mean above the face's outermost atom.

| Started | Ended | Energy (eV) | E_slab (eV) | Adsorption energy (eV) | Its bonds (Å) | Closest contacts (Å) | Height (Å) | Face's largest move (Å) | Counts |
| --- | --- | --- | --- | --- | --- | --- | --- | --- | --- |
| whole | whole | −360.0444 | −344.3259 | −0.417 | O–H 0.96, O–H 0.96 | H–F 2.23, O–F 2.95 | 1.01 | 0.05 | yes |
| whole | whole | −360.0438 | −344.3259 | −0.416 | O–H 0.96, O–H 0.96 | H–F 2.24, O–F 2.88 | 0.95 | 0.06 | yes |
| whole | whole | −360.0435 | −344.3259 | −0.416 | O–H 0.96, O–H 0.96 | H–F 2.21, O–F 2.95 | 1.02 | 0.03 | yes |
| whole | whole | −360.0167 | −344.3259 | −0.389 | O–H 0.96, O–H 0.96 | H–F 2.56, O–F 2.96 | 1.37 | 0.07 | yes |
| split | whole | −360.0098 | −344.3259 | −0.382 | O–H 0.96, O–H 0.96 | H–F 2.22, O–F 2.87 | 0.97 | 0.05 | yes |
| split | whole | −360.0077 | −344.3259 | −0.380 | O–H 0.96, O–H 0.96 | H–F 2.19, O–F 2.90 | 0.99 | 0.05 | yes |
| whole | whole | −360.0036 | −344.3259 | −0.376 | O–H 0.96, O–H 0.96 | H–F 2.28, O–F 2.87 | 0.95 | 0.10 | yes |
| split | whole | −360.0008 | −344.3259 | −0.373 | O–H 0.96, O–H 0.96 | H–F 2.13, O–F 2.89 | 1.05 | 0.04 | yes |
| whole | whole | −359.9958 | −344.3259 | −0.368 | O–H 0.96, O–H 0.96 | H–F 2.18, O–F 3.05 | 1.69 | 0.04 | yes |
| whole | whole | −359.9942 | −344.3259 | −0.366 | O–H 0.96, O–H 0.96 | H–F 2.26, O–F 3.08 | 1.64 | 0.02 | yes |
| whole | whole | −359.9838 | −344.3259 | −0.356 | O–H 0.96, O–H 0.96 | H–F 2.34, O–F 2.93 | 1.08 | 0.07 | yes |
| whole | whole | −359.9634 | −344.3259 | −0.336 | O–H 0.96, O–H 0.96 | H–F 2.62, O–F 3.01 | 2.16 | 0.06 | yes |
| whole | whole | −359.9628 | −344.3259 | −0.335 | O–H 0.96, O–H 0.96 | H–F 2.60, O–F 3.15 | 2.10 | 0.02 | yes |
| whole | whole | −359.9536 | −344.3259 | −0.326 | O–H 0.96, O–H 0.96 | H–F 2.15, O–F 2.99 | 2.35 | 0.05 | yes |
| whole | whole | −359.9420 | −344.3259 | −0.314 | O–H 0.96, O–H 0.96 | H–F 2.19, O–F 3.06 | 1.94 | 0.03 | yes |
| whole | whole | −359.9393 | −344.3259 | −0.311 | O–H 0.96, O–H 0.96 | H–F 2.32, O–F 3.27 | 2.61 | 0.02 | yes |
| whole | whole | −359.9339 | −344.3259 | −0.306 | O–H 0.96, O–H 0.96 | H–F 2.43, O–F 3.10 | 2.16 | 0.08 | yes |
| split | whole | −359.6864 | −344.3259 | −0.059 | O–H 0.96, O–H 0.96 | H–F 2.00, O–F 2.51 | 0.78 | 0.37 | yes, though still falling |
| split | split | −358.9966 | −344.3259 | 0.631 | O–H 0.97 | H–F 0.93, O–Ti 1.96 | −1.86 | 2.36 | yes |
| split | split | −358.7543 | −344.3259 | 0.874 | O–H 0.98 | H–F 1.04, O–Ti 1.72 | −0.97 | 1.54 | yes |
| split | split | −358.6289 | −344.3259 | 0.999 | O–H 0.97 | H–F 0.96, O–Ti 1.74 | −0.66 | 2.81 | yes |
| split | split | −358.6230 | −344.3259 | 1.005 | O–H 0.97 | H–F 0.98, O–Ti 1.90 | −0.83 | 1.26 | yes |
| split | split | −358.0851 | −344.3259 | 1.543 | O–H 0.97 | H–F 0.99, O–Ti 1.81 | −0.24 | 0.97 | yes |
| split | split | −357.8249 | −344.3259 | 1.803 | O–H 0.96 | H–F 0.99, O–Ti 1.80 | −1.02 | 1.03 | yes |
| split | split | −356.9591 | −344.3259 | 2.669 | O–H 0.97 | H–F 0.97, O–F 2.01 | 0.40 | 0.66 | yes |
| split | split | −356.6297 | −344.3259 | 2.998 | O–H 0.97 | H–F 0.99, O–F 1.96 | −0.58 | 0.14 | yes |
| split | split | −355.9671 | −344.3259 | 3.661 | O–H 0.98 | H–F 0.97, O–F 2.28 | 0.63 | 0.53 | yes, though still falling |
| split | split | −355.7127 | −344.3259 | 3.915 | O–H 0.97 | H–F 0.97, O–F 2.06 | −0.17 | 0.31 | yes |

### CO₂

| Started | Ended | Energy (eV) | E_slab (eV) | Adsorption energy (eV) | Its bonds (Å) | Closest contacts (Å) | Height (Å) | Face's largest move (Å) | Counts |
| --- | --- | --- | --- | --- | --- | --- | --- | --- | --- |
| whole | whole | −369.5316 | −344.3259 | −0.449 | C–O 1.16, C–O 1.16 | C–F 2.85, O–F 2.87 | 1.63 | 0.07 | yes |
| whole | whole | −369.5264 | −344.3259 | −0.444 | C–O 1.16, C–O 1.16 | C–F 2.86, O–F 2.94 | 1.53 | 0.04 | yes |
| whole | whole | −369.5142 | −344.3259 | −0.431 | C–O 1.16, C–O 1.16 | O–F 2.87, C–F 2.96 | 1.62 | 0.09 | yes |
| whole | whole | −369.5142 | −344.3259 | −0.431 | C–O 1.16, C–O 1.16 | C–F 2.83, O–F 2.89 | 1.77 | 0.06 | yes |
| whole | whole | −369.5073 | −344.3259 | −0.424 | C–O 1.16, C–O 1.16 | C–F 2.71, O–F 2.91 | 1.72 | 0.04 | yes |
| whole | whole | −369.5066 | −344.3259 | −0.424 | C–O 1.16, C–O 1.16 | O–F 2.87, C–F 2.95 | 1.72 | 0.05 | yes |
| whole | whole | −369.5003 | −344.3259 | −0.417 | C–O 1.16, C–O 1.16 | C–F 2.84, O–F 2.91 | 1.92 | 0.05 | yes |
| whole | whole | −369.4997 | −344.3259 | −0.417 | C–O 1.16, C–O 1.16 | C–F 2.70, O–F 2.87 | 2.06 | 0.05 | yes |
| whole | whole | −369.4797 | −344.3259 | −0.397 | C–O 1.16, C–O 1.16 | O–F 2.82, C–F 2.83 | 2.13 | 0.05 | yes |
| whole | whole | −369.4794 | −344.3259 | −0.396 | C–O 1.16, C–O 1.16 | O–F 2.89, C–F 2.97 | 2.20 | 0.04 | yes |
| whole | whole | −369.4662 | −344.3259 | −0.383 | C–O 1.16, C–O 1.16 | C–F 2.91, O–F 2.93 | 2.15 | 0.06 | yes |
| whole | whole | −369.4553 | −344.3259 | −0.372 | C–O 1.16, C–O 1.16 | O–F 2.87, C–F 3.08 | 2.25 | 0.06 | yes |
| whole | whole | −369.4509 | −344.3259 | −0.368 | C–O 1.16, C–O 1.16 | O–F 2.97, C–F 3.27 | 2.85 | 0.02 | yes |
| whole | whole | −369.4240 | −344.3259 | −0.341 | C–O 1.16, C–O 1.16 | O–F 3.00, C–F 3.28 | 1.99 | 0.01 | yes |

### CO

| Started | Ended | Energy (eV) | E_slab (eV) | Adsorption energy (eV) | Its bonds (Å) | Closest contacts (Å) | Height (Å) | Face's largest move (Å) | Counts |
| --- | --- | --- | --- | --- | --- | --- | --- | --- | --- |
| whole | whole | −360.6509 | −344.3259 | −0.285 | O–C 1.13 | C–F 2.84, O–F 3.14 | 1.83 | 0.05 | yes |
| whole | whole | −360.6490 | −344.3259 | −0.284 | O–C 1.13 | C–F 2.97, O–F 3.51 | 1.53 | 0.04 | yes |
| whole | whole | −360.6486 | −344.3259 | −0.283 | O–C 1.13 | C–F 2.75, O–F 2.93 | 1.96 | 0.06 | yes |
| whole | whole | −360.6437 | −344.3259 | −0.278 | O–C 1.13 | O–F 3.08, C–F 3.09 | 1.61 | 0.01 | yes |
| whole | whole | −360.6416 | −344.3259 | −0.276 | O–C 1.12 | O–F 2.99, C–F 3.20 | 1.65 | 0.02 | yes |
| whole | whole | −360.6366 | −344.3259 | −0.271 | O–C 1.13 | O–F 3.15, C–F 3.16 | 1.80 | 0.04 | yes |
| whole | whole | −360.6265 | −344.3259 | −0.261 | O–C 1.13 | O–F 3.05, C–F 3.08 | 1.66 | 0.03 | yes |
| whole | whole | −360.6162 | −344.3259 | −0.251 | O–C 1.12 | C–F 3.00, O–F 3.13 | 1.88 | 0.04 | yes |
| whole | whole | −360.6114 | −344.3259 | −0.246 | O–C 1.13 | O–F 2.97, C–F 3.02 | 2.04 | 0.04 | yes |
| whole | whole | −360.6107 | −344.3259 | −0.245 | O–C 1.13 | C–F 2.98, O–F 3.04 | 2.12 | 0.05 | yes |
| whole | whole | −360.5945 | −344.3259 | −0.229 | O–C 1.12 | O–F 2.84, C–F 3.17 | 2.68 | 0.03 | yes |
| whole | whole | −360.5884 | −344.3259 | −0.223 | O–C 1.12 | C–F 2.97, O–F 3.02 | 2.44 | 0.04 | yes |
| whole | whole | −360.5716 | −344.3259 | −0.206 | O–C 1.12 | O–F 2.89, C–F 3.16 | 2.63 | 0.04 | yes |
| whole | whole | −360.5638 | −344.3259 | −0.198 | O–C 1.12 | C–F 2.97, O–F 2.98 | 2.48 | 0.02 | yes |

### NH₃

| Started | Ended | Energy (eV) | E_slab (eV) | Adsorption energy (eV) | Its bonds (Å) | Closest contacts (Å) | Height (Å) | Face's largest move (Å) | Counts |
| --- | --- | --- | --- | --- | --- | --- | --- | --- | --- |
| whole | whole | −365.6637 | −344.3259 | −0.561 | N–H 1.01, N–H 1.01, N–H 1.01 | H–F 2.14, N–F 2.95 | 1.15 | 0.06 | yes |
| whole | whole | −365.6637 | −344.3259 | −0.561 | N–H 1.01, N–H 1.01, N–H 1.01 | H–F 2.20, N–F 2.95 | 1.17 | 0.06 | yes |
| whole | whole | −365.6469 | −344.3259 | −0.544 | N–H 1.01, N–H 1.01, N–H 1.01 | H–F 2.30, N–F 2.91 | 1.05 | 0.07 | yes |
| whole | whole | −365.6454 | −344.3259 | −0.543 | N–H 1.01, N–H 1.01, N–H 1.01 | H–F 2.31, N–F 2.92 | 1.09 | 0.09 | yes |
| whole | whole | −365.6213 | −344.3259 | −0.519 | N–H 1.01, N–H 1.01, N–H 1.01 | H–F 2.07, N–F 2.95 | 1.25 | 0.06 | yes |
| whole | whole | −365.6159 | −344.3259 | −0.513 | N–H 1.00, N–H 1.01, N–H 1.01 | H–F 2.10, N–F 3.07 | 1.38 | 0.06 | yes |
| whole | whole | −365.5640 | −344.3259 | −0.461 | N–H 1.01, N–H 1.01, N–H 1.01 | H–F 2.57, N–F 3.13 | 1.86 | 0.05 | yes |
| whole | whole | −365.5448 | −344.3259 | −0.442 | N–H 1.01, N–H 1.01, N–H 1.01 | H–F 2.24, N–F 2.93 | 1.86 | 0.05 | yes |
| whole | whole | −365.5338 | −344.3259 | −0.431 | N–H 1.00, N–H 1.00, N–H 1.00 | H–F 2.22, N–F 3.15 | 1.80 | 0.09 | yes |
| whole | whole | −365.5229 | −344.3259 | −0.420 | N–H 1.01, N–H 1.01, N–H 1.01 | H–F 2.25, N–F 3.11 | 2.37 | 0.04 | yes |
| whole | whole | −365.5201 | −344.3259 | −0.417 | N–H 1.01, N–H 1.01, N–H 1.01 | H–F 2.23, N–F 3.05 | 2.38 | 0.06 | yes |
| whole | whole | −365.5045 | −344.3259 | −0.402 | N–H 1.01, N–H 1.01, N–H 1.01 | H–F 2.49, N–F 3.08 | 2.36 | 0.05 | yes |
| whole | whole | −365.4573 | −344.3259 | −0.355 | N–H 1.01, N–H 1.01, N–H 1.01 | H–F 2.34, N–F 3.22 | 2.49 | 0.02 | yes |
| whole | whole | −365.4519 | −344.3259 | −0.349 | N–H 1.01, N–H 1.01, N–H 1.01 | H–F 2.72, N–F 3.25 | 2.92 | 0.05 | yes |

For the most strongly bound try, NH₃, E = −365.6637 − (−344.3259) − (−20.7768) = −0.561 eV. The whole search took 4 minutes on a machine with 60 CPU cores.

## Result

| Molecule | PET-MAD (eV) | Closest contacts (Å) |
| --- | --- | --- |
| NH₃ | −0.56 | H–F 2.14, N–F 2.95 |
| CO₂ | −0.45 | C–F 2.85, O–F 2.87 |
| H₂O | −0.42 | H–F 2.23, O–F 2.95 |
| CO | −0.29 | C–F 2.84, O–F 3.14 |
| H₂O, split | 0.63 | H–F 0.93, O–Ti 1.96 |

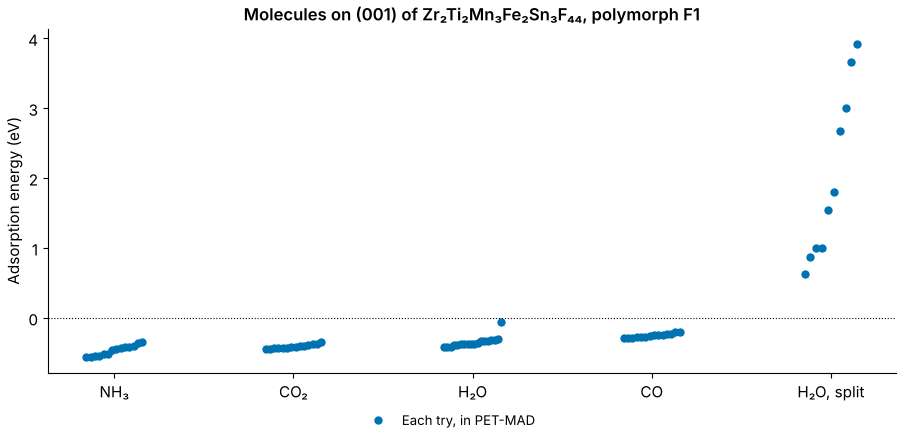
The adsorption energy at the end of each try that counts. Below zero the molecule is bound.

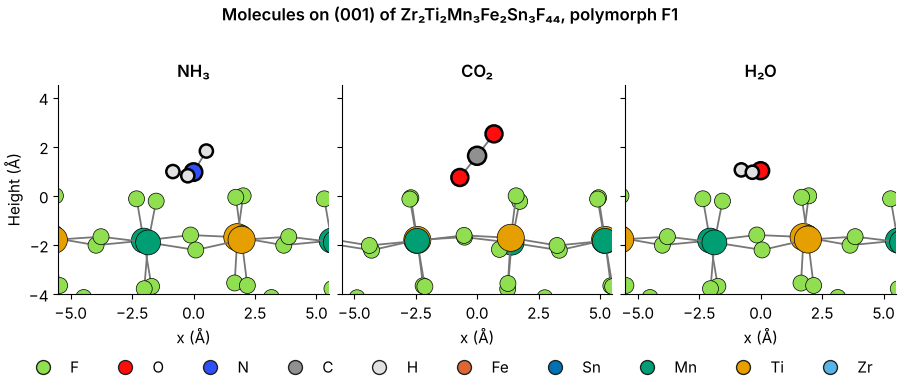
The geometries of the most strongly bound molecules in PET-MAD, seen along y, with a slice of the slab 7.2 Å deep. The molecule's atoms have heavy outlines and are drawn in front, and heights are from the face's outermost atom, which can lie outside the slice.

## Limits

These are static energies at 0 K for one molecule in each cell, with no zero-point energy or entropy. No barrier to splitting was calculated, and a search from random starts can miss the lowest site. Molecules with a spin, such as O₂, were left out, as PET-MAD has none. CO₂ was only started straight, and its lowest try stayed nearly so. Bent and bonded to the face, it might bind far more strongly. Under H₂O, split, an atom of the face moves 2.4 Å. No try has a value in DFT, so these have no error bar.

## Warnings and later runs

These are from the report's output for this calculation, and apply here too.

PET-MAD usually overbinds CO₂. On other faces, DFT bound it more weakly in 95% of 257 checks, by a median of 0.15 eV, or 28%.
